# The search for the structures of Sr6Eu3Mn2CoCl24

The nominal charges in Sr6Eu3Mn2CoCl24 are Sr +2, Eu +2, Mn +2, Co +2 and Cl -1. A search relaxed 31212 starts, in cells of up to 36 atoms, and found 2834 distinct states, numbered from the lowest. These energies come from a learned interatomic potential, not from DFT, and are for static structures at zero pressure. They are in meV per atom above the lowest state. A structure is given by its space group, its conventional cell in Å and degrees, and one atom of each site, with its Wyckoff position and fractional coordinates. Wave vectors and meshes refer to the primitive cell that was calculated, which isn't always the one printed. An atom's neighbours are those within 1.2 times the distance of its nearest, with each distance scaled by the two atoms' covalent radii, and any within the sum of those radii.

## The course of the search

Of the states, 340 lie within 5 meV/atom of the lowest, 888 within 10, 1567 within 25, 2644 within 50 and 2833 within 100. After the first search, 3 more lineages each began from starts of their own, and then all were merged. Before the merger the first search ended at 0.0 meV/atom, and the others at +3.1, +3.1 and +3.1. No start reached the lowest state directly: it came from changing or reordering another, so a lower state may well exist. Within 50 meV/atom of it, starts reached 2582 states, 1887 of them only once and 263 twice. By the Chao1 estimate about 6740 more in that range were missed.

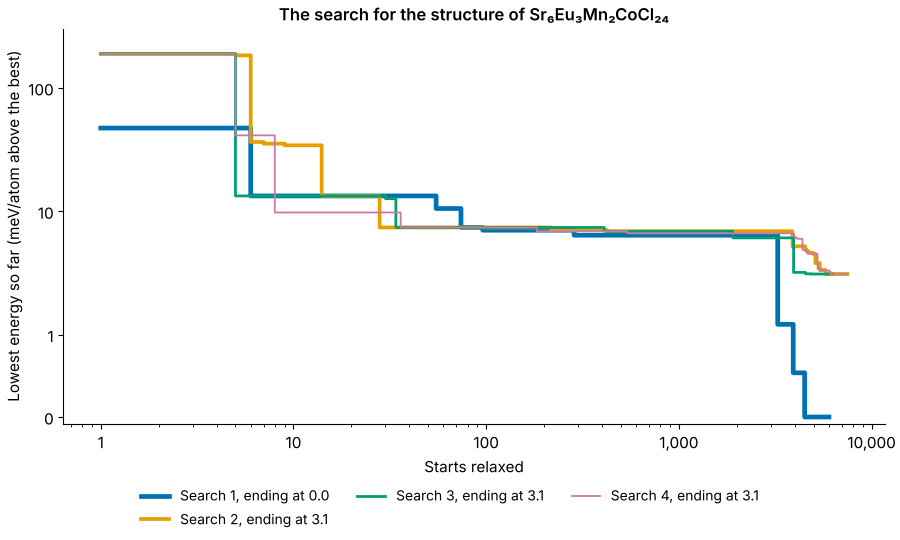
The lowest energy against the number of starts in 4 independent searches, which ended at 0.0, 3.1, 3.1 and 3.1 meV/atom above the lowest state. They were then merged, and 3,960 more starts, not shown, found nothing lower. The energy axis is linear up to 1 meV/atom and logarithmic above.

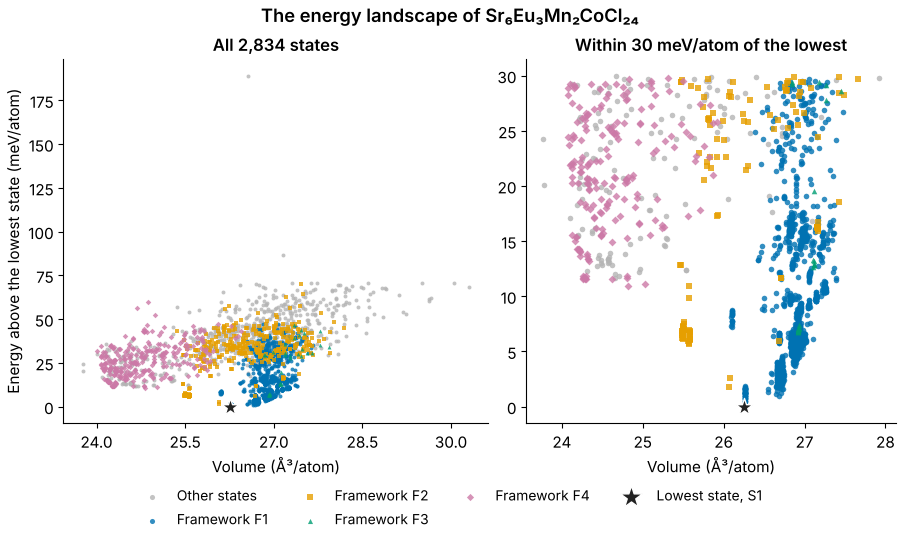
The energy and volume of the 2,834 states that the search relaxed fully, of which 1,811 lie within 30 meV/atom of the lowest. The lowest, S1, has space group P1 and 26.26 Å³/atom. Only the lower starts were followed to the end, so high states are under-counted. A framework's colour marks any state that loosely matches its geometry, in a cell of any size.

## The low-lying structures

S1, with 36 atoms in the cell that was calculated:
P1; a 6.854, b 8.476, c 18.143, α 82.7, β 79.1, γ 66.2
Sr 0.981 0.901 0.142
Sr 0.304 0.303 0.056
Sr 0.319 0.544 0.791
Sr 0.657 0.955 0.703
Sr 0.980 0.132 0.879
Sr 0.648 0.718 0.964
Eu 0.690 0.184 0.441
Eu 0.994 0.370 0.618
Eu 0.330 0.783 0.527
Mn 0.074 0.553 0.379
Mn 0.671 0.533 0.203
Co 0.342 0.044 0.291
Cl 0.238 0.999 0.012
Cl 0.399 0.843 0.833
Cl 0.327 0.826 0.233
Cl 0.433 0.563 0.104
Cl 0.575 0.653 0.660
Cl 0.766 0.524 0.479
Cl 0.554 0.433 0.921
Cl 0.741 0.245 0.748
Cl 0.052 0.259 0.351
Cl 0.963 0.245 0.171
Cl 0.917 0.088 0.570
Cl 0.043 0.841 0.413
Cl 0.282 0.457 0.495
Cl 0.478 0.424 0.317
Cl 0.237 0.255 0.746
Cl 0.429 0.059 0.574
Cl 0.529 0.135 0.190
Cl 0.727 0.027 0.008
Cl 0.520 0.951 0.393
Cl 0.884 0.661 0.267
Cl 0.903 0.833 0.835
Cl 0.071 0.671 0.658
Cl 0.898 0.629 0.087
Cl 0.065 0.417 0.924
Sr has 8 Cl at 2.91–3.28 Å; Eu has 8 Cl at 2.90–3.30 Å; Mn has 6 Cl at 2.50–2.68 Å; Co has 4 Cl at 2.27–2.28 Å.
Volume 26.26 Å³/atom. Energy 0.0 meV/atom.
By those neighbours, the Sr polyhedra share edges with one another and form sheets; the Eu polyhedra share edges with one another and form sheets; the Mn polyhedra share corners with one another and form chains; no two Co share an anion. All the bonds between cations and anions together form a three-dimensional network.

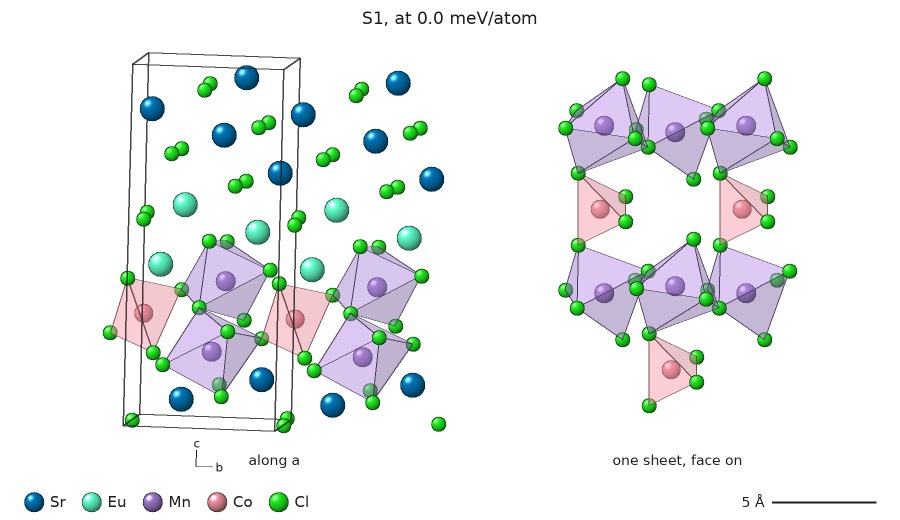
S1, at 0.0 meV/atom, seen along a (left) and as one sheet, face on (right), with its conventional cell outlined. Polyhedra are drawn round Mn and Co, and the bonds of Sr and Eu are left out.

S2, with 36 atoms in the cell that was calculated:
P1; a 6.854, b 8.477, c 18.143, α 82.7, β 79.1, γ 66.2
Sr 0.654 0.457 0.208
Sr 0.316 0.045 0.296
Sr 0.992 0.868 0.120
Sr 0.983 0.631 0.381
Sr 0.640 0.216 0.473
Sr 0.329 0.283 0.035
Eu 0.025 0.098 0.858
Eu 0.664 0.697 0.943
Eu 0.317 0.815 0.559
Mn 0.007 0.447 0.620
Mn 0.409 0.467 0.796
Co 0.678 0.957 0.708
Cl 0.251 0.001 0.987
Cl 0.075 0.158 0.166
Cl 0.388 0.173 0.768
Cl 0.100 0.437 0.895
Cl 0.889 0.347 0.339
Cl 0.767 0.477 0.521
Cl 0.909 0.567 0.078
Cl 0.734 0.756 0.251
Cl 0.663 0.740 0.650
Cl 0.379 0.755 0.829
Cl 0.574 0.912 0.429
Cl 0.298 0.159 0.588
Cl 0.233 0.543 0.505
Cl 0.221 0.574 0.683
Cl 0.238 0.746 0.253
Cl 0.064 0.940 0.425
Cl 0.856 0.864 0.810
Cl 0.764 0.972 0.991
Cl 0.866 0.048 0.607
Cl 0.813 0.339 0.733
Cl 0.572 0.167 0.163
Cl 0.401 0.330 0.341
Cl 0.617 0.370 0.912
Cl 0.406 0.584 0.075
Sr has 8 Cl at 2.91–3.12 Å; Eu has 8 Cl at 2.90–3.29 Å; Mn has 6 Cl at 2.50–2.67 Å; Co has 4 Cl at 2.27–2.28 Å.
Volume 26.26 Å³/atom. Energy +0.1 meV/atom.
By those neighbours, the Sr polyhedra share edges with one another and form sheets; the Eu polyhedra share edges with one another and form isolated groups and sheets; the Mn polyhedra share corners with one another and form chains; no two Co share an anion. All the bonds between cations and anions together form a three-dimensional network.

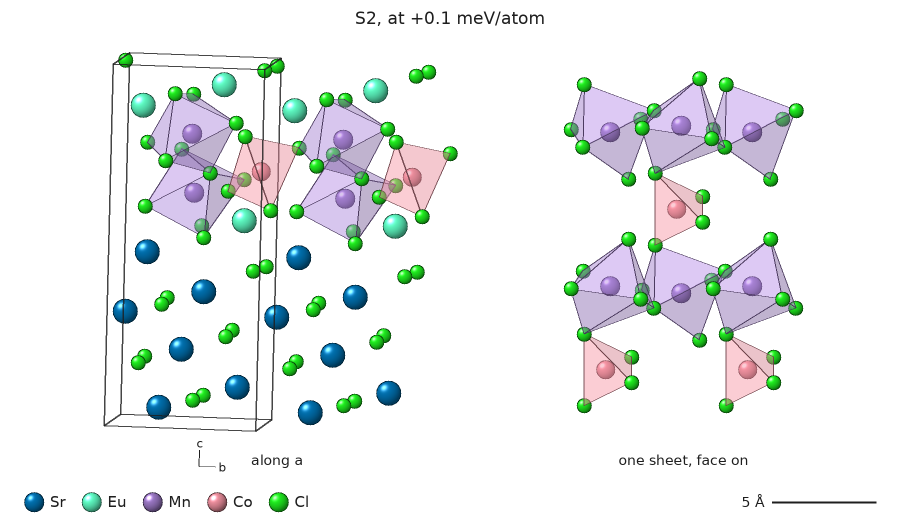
S2, at +0.1 meV/atom, seen along a (left) and as one sheet, face on (right), with its conventional cell outlined. Polyhedra are drawn round Mn and Co, and the bonds of Sr and Eu are left out.

S3, with 36 atoms in the cell that was calculated:
P1; a 6.854, b 8.477, c 18.139, α 82.7, β 79.1, γ 66.2
Sr 0.652 0.459 0.208
Sr 0.314 0.047 0.295
Sr 0.315 0.816 0.559
Sr 0.981 0.633 0.381
Sr 0.638 0.218 0.473
Sr 0.327 0.285 0.035
Eu 0.023 0.100 0.857
Eu 0.663 0.698 0.943
Eu 0.990 0.870 0.120
Mn 0.005 0.448 0.620
Mn 0.408 0.468 0.796
Co 0.676 0.959 0.708
Cl 0.250 0.002 0.987
Cl 0.073 0.159 0.165
Cl 0.387 0.174 0.768
Cl 0.099 0.439 0.895
Cl 0.888 0.349 0.338
Cl 0.767 0.478 0.521
Cl 0.907 0.569 0.077
Cl 0.732 0.758 0.250
Cl 0.661 0.742 0.650
Cl 0.377 0.756 0.830
Cl 0.572 0.914 0.429
Cl 0.297 0.160 0.588
Cl 0.232 0.544 0.504
Cl 0.218 0.576 0.684
Cl 0.236 0.748 0.252
Cl 0.060 0.942 0.425
Cl 0.854 0.866 0.810
Cl 0.763 0.973 0.991
Cl 0.863 0.051 0.607
Cl 0.812 0.340 0.733
Cl 0.570 0.169 0.163
Cl 0.398 0.332 0.340
Cl 0.615 0.372 0.912
Cl 0.403 0.586 0.075
Sr has 8 Cl at 2.91–3.29 Å; Eu has 8 Cl at 2.90–3.29 Å; Mn has 6 Cl at 2.50–2.68 Å; Co has 4 Cl at 2.27–2.28 Å.
Volume 26.26 Å³/atom. Energy +0.4 meV/atom.
By those neighbours, the Sr polyhedra share edges with one another and form sheets; the Eu polyhedra share edges with one another and form sheets; the Mn polyhedra share corners with one another and form chains; no two Co share an anion. All the bonds between cations and anions together form a three-dimensional network.

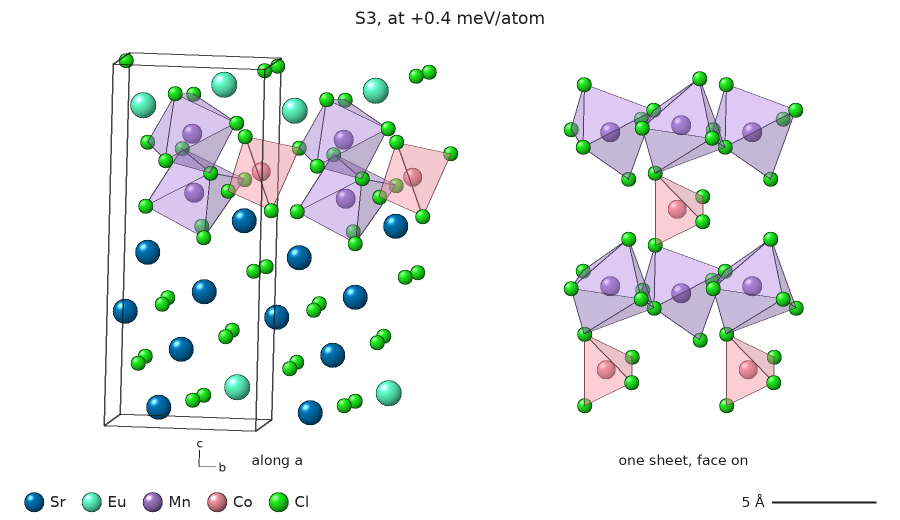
S3, at +0.4 meV/atom, seen along a (left) and as one sheet, face on (right), with its conventional cell outlined. Polyhedra are drawn round Mn and Co, and the bonds of Sr and Eu are left out.

S4, with 36 atoms in the cell that was calculated:
P1; a 6.854, b 8.480, c 18.133, α 88.6, β 79.1, γ 66.2
Sr 0.878 0.099 0.142
Sr 0.892 0.457 0.791
Sr 0.641 0.046 0.703
Sr 0.142 0.869 0.879
Sr 0.389 0.631 0.618
Sr 0.389 0.284 0.964
Eu 0.640 0.697 0.056
Eu 0.870 0.816 0.440
Eu 0.145 0.217 0.526
Mn 0.547 0.448 0.379
Mn 0.125 0.467 0.203
Co 0.367 0.957 0.291
Cl 0.750 0.001 0.012
Cl 0.769 0.158 0.833
Cl 0.439 0.174 0.232
Cl 0.461 0.439 0.104
Cl 0.767 0.347 0.660
Cl 0.757 0.477 0.478
Cl 0.527 0.567 0.921
Cl 0.513 0.756 0.749
Cl 0.596 0.742 0.350
Cl 0.866 0.755 0.171
Cl 0.515 0.913 0.570
Cl 0.544 0.160 0.412
Cl 0.224 0.544 0.495
Cl 0.206 0.575 0.316
Cl 0.018 0.747 0.746
Cl 0.999 0.942 0.573
Cl 0.282 0.864 0.190
Cl 0.267 0.972 0.008
Cl 0.087 0.050 0.392
Cl 0.849 0.340 0.266
Cl 0.263 0.168 0.836
Cl 0.273 0.330 0.658
Cl 0.013 0.371 0.087
Cl 0.012 0.585 0.924
Sr has 8 Cl at 2.91–3.31 Å; Eu has 8 Cl at 2.90–3.30 Å; Mn has 6 Cl at 2.50–2.68 Å; Co has 4 Cl at 2.27–2.28 Å.
Volume 26.26 Å³/atom. Energy +0.5 meV/atom.
By those neighbours, the Sr polyhedra share edges with one another and form sheets; the Eu polyhedra share edges with one another and form isolated groups and sheets; the Mn polyhedra share corners with one another and form chains; no two Co share an anion. All the bonds between cations and anions together form a three-dimensional network.

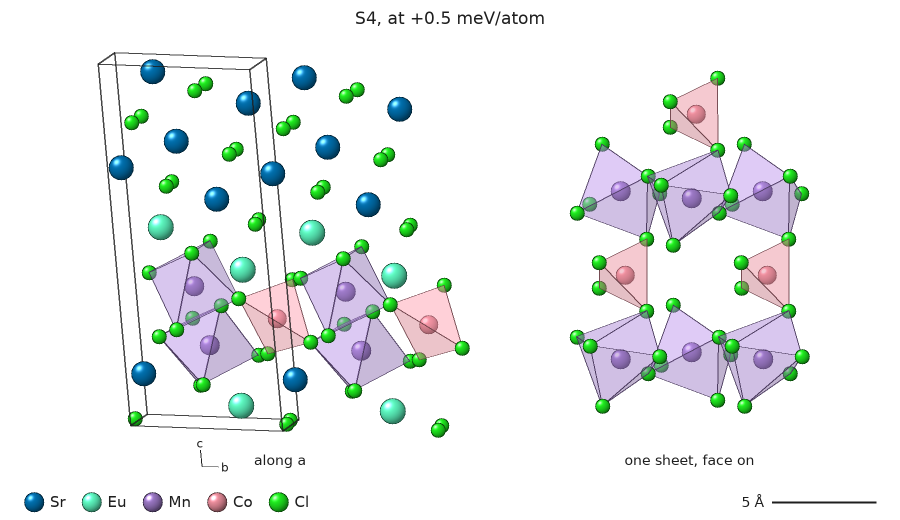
S4, at +0.5 meV/atom, seen along a (left) and as one sheet, face on (right), with its conventional cell outlined. Polyhedra are drawn round Mn and Co, and the bonds of Sr and Eu are left out.

S5, with 36 atoms in the cell that was calculated:
P1; a 6.855, b 8.479, c 18.139, α 82.7, β 79.1, γ 66.2
Sr 0.662 0.698 0.945
Sr 0.652 0.457 0.210
Sr 0.314 0.046 0.297
Sr 0.990 0.869 0.122
Sr 0.638 0.218 0.474
Sr 0.327 0.283 0.037
Eu 0.023 0.099 0.859
Eu 0.314 0.816 0.560
Eu 0.981 0.632 0.383
Mn 0.005 0.448 0.622
Mn 0.407 0.467 0.797
Co 0.676 0.958 0.709
Cl 0.248 0.002 0.988
Cl 0.073 0.158 0.167
Cl 0.386 0.174 0.768
Cl 0.099 0.437 0.897
Cl 0.887 0.348 0.340
Cl 0.767 0.478 0.522
Cl 0.907 0.567 0.079
Cl 0.732 0.757 0.252
Cl 0.661 0.742 0.650
Cl 0.376 0.756 0.830
Cl 0.573 0.913 0.431
Cl 0.295 0.160 0.589
Cl 0.232 0.545 0.505
Cl 0.218 0.576 0.684
Cl 0.236 0.746 0.255
Cl 0.060 0.941 0.427
Cl 0.853 0.866 0.811
Cl 0.762 0.973 0.992
Cl 0.863 0.050 0.608
Cl 0.811 0.340 0.734
Cl 0.570 0.168 0.165
Cl 0.398 0.331 0.343
Cl 0.614 0.371 0.913
Cl 0.404 0.584 0.077
Sr has 8 Cl at 2.91–3.12 Å; Eu has 8 Cl at 2.90–3.29 Å; Mn has 6 Cl at 2.50–2.68 Å; Co has 4 Cl at 2.27–2.28 Å.
Volume 26.27 Å³/atom. Energy +0.5 meV/atom.
By those neighbours, the Sr polyhedra share edges with one another and form sheets; the Eu polyhedra share edges with one another and form isolated groups and chains; the Mn polyhedra share corners with one another and form chains; no two Co share an anion. All the bonds between cations and anions together form a three-dimensional network.

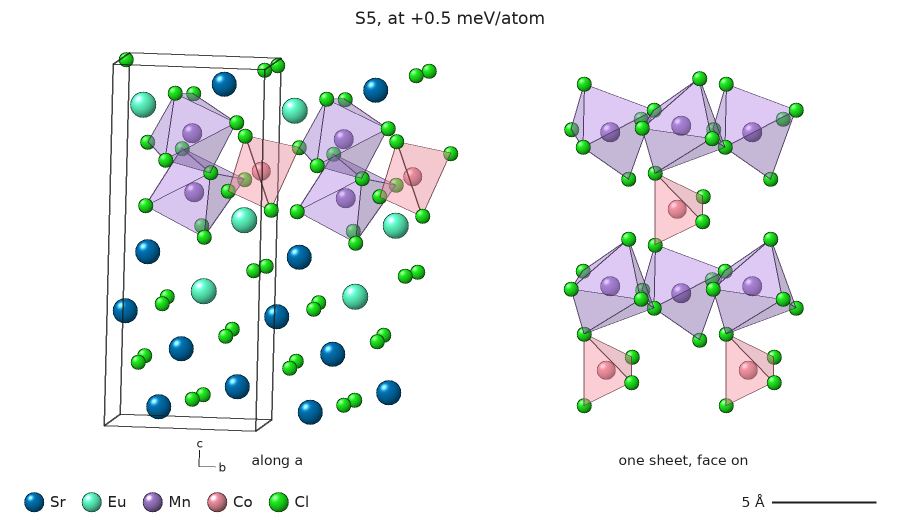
S5, at +0.5 meV/atom, seen along a (left) and as one sheet, face on (right), with its conventional cell outlined. Polyhedra are drawn round Mn and Co, and the bonds of Sr and Eu are left out.

S6, with 36 atoms in the cell that was calculated:
P1; a 6.854, b 8.477, c 18.138, α 82.7, β 79.1, γ 66.2
Sr 0.665 0.698 0.943
Sr 0.655 0.457 0.208
Sr 0.316 0.046 0.296
Sr 0.317 0.816 0.559
Sr 0.984 0.631 0.381
Sr 0.641 0.217 0.473
Eu 0.026 0.099 0.858
Eu 0.993 0.869 0.120
Eu 0.330 0.283 0.035
Mn 0.008 0.447 0.620
Mn 0.410 0.467 0.796
Co 0.678 0.958 0.708
Cl 0.251 0.002 0.987
Cl 0.077 0.158 0.165
Cl 0.389 0.173 0.768
Cl 0.102 0.437 0.896
Cl 0.890 0.347 0.338
Cl 0.770 0.477 0.521
Cl 0.911 0.567 0.078
Cl 0.735 0.757 0.250
Cl 0.664 0.741 0.650
Cl 0.378 0.755 0.829
Cl 0.575 0.913 0.429
Cl 0.299 0.159 0.588
Cl 0.236 0.543 0.504
Cl 0.220 0.575 0.684
Cl 0.239 0.747 0.252
Cl 0.063 0.941 0.425
Cl 0.856 0.866 0.810
Cl 0.764 0.974 0.991
Cl 0.865 0.050 0.607
Cl 0.814 0.339 0.734
Cl 0.573 0.168 0.163
Cl 0.401 0.331 0.341
Cl 0.617 0.370 0.913
Cl 0.406 0.585 0.075
Sr has 8 Cl at 2.91–3.30 Å; Eu has 8 Cl at 2.90–3.29 Å; Mn has 6 Cl at 2.50–2.68 Å; Co has 4 Cl at 2.27–2.28 Å.
Volume 26.26 Å³/atom. Energy +0.7 meV/atom.
By those neighbours, the Sr polyhedra share edges with one another and form sheets; the Eu polyhedra share edges with one another and form sheets; the Mn polyhedra share corners with one another and form chains; no two Co share an anion. All the bonds between cations and anions together form a three-dimensional network.

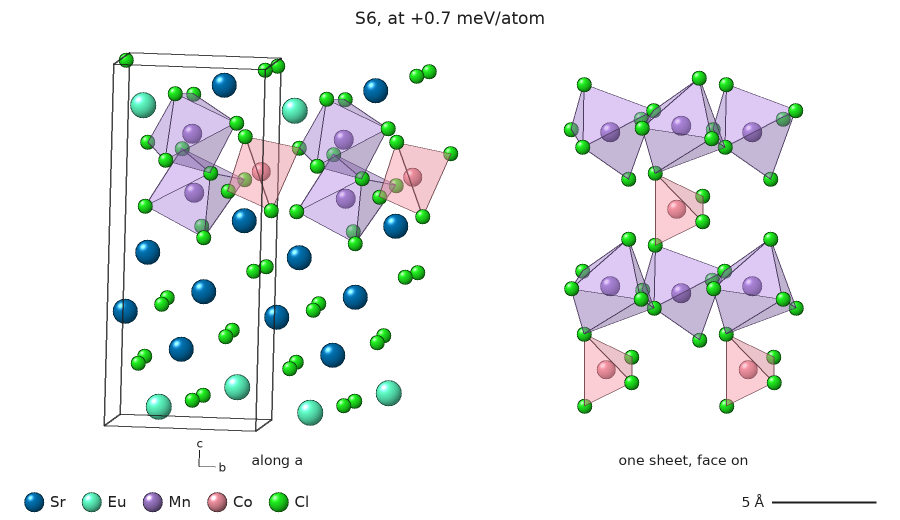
S6, at +0.7 meV/atom, seen along a (left) and as one sheet, face on (right), with its conventional cell outlined. Polyhedra are drawn round Mn and Co, and the bonds of Sr and Eu are left out.

S7, with 36 atoms in the cell that was calculated:
P1; a 6.854, b 8.480, c 18.136, α 82.6, β 79.1, γ 66.2
Sr 0.312 0.047 0.296
Sr 0.314 0.815 0.559
Sr 0.989 0.870 0.120
Sr 0.980 0.632 0.381
Sr 0.637 0.217 0.473
Sr 0.327 0.284 0.035
Eu 0.023 0.099 0.858
Eu 0.662 0.698 0.944
Eu 0.651 0.458 0.208
Mn 0.005 0.447 0.620
Mn 0.408 0.467 0.797
Co 0.676 0.958 0.708
Cl 0.249 0.002 0.987
Cl 0.072 0.159 0.166
Cl 0.387 0.173 0.768
Cl 0.099 0.439 0.896
Cl 0.886 0.348 0.338
Cl 0.766 0.477 0.521
Cl 0.906 0.568 0.078
Cl 0.731 0.757 0.250
Cl 0.662 0.741 0.650
Cl 0.377 0.755 0.829
Cl 0.571 0.914 0.429
Cl 0.296 0.159 0.589
Cl 0.232 0.543 0.504
Cl 0.218 0.575 0.684
Cl 0.235 0.747 0.253
Cl 0.059 0.942 0.425
Cl 0.854 0.865 0.810
Cl 0.761 0.973 0.991
Cl 0.862 0.050 0.607
Cl 0.811 0.339 0.734
Cl 0.569 0.169 0.163
Cl 0.397 0.331 0.341
Cl 0.615 0.371 0.913
Cl 0.403 0.585 0.075
Sr has 8 Cl at 2.91–3.29 Å; Eu has 8 Cl at 2.90–3.30 Å; Mn has 6 Cl at 2.50–2.67 Å; Co has 4 Cl at 2.27–2.28 Å.
Volume 26.26 Å³/atom. Energy +0.7 meV/atom.
By those neighbours, the Sr polyhedra share edges with one another and form sheets; the Eu polyhedra share edges with one another and form sheets; the Mn polyhedra share corners with one another and form chains; no two Co share an anion. All the bonds between cations and anions together form a three-dimensional network.

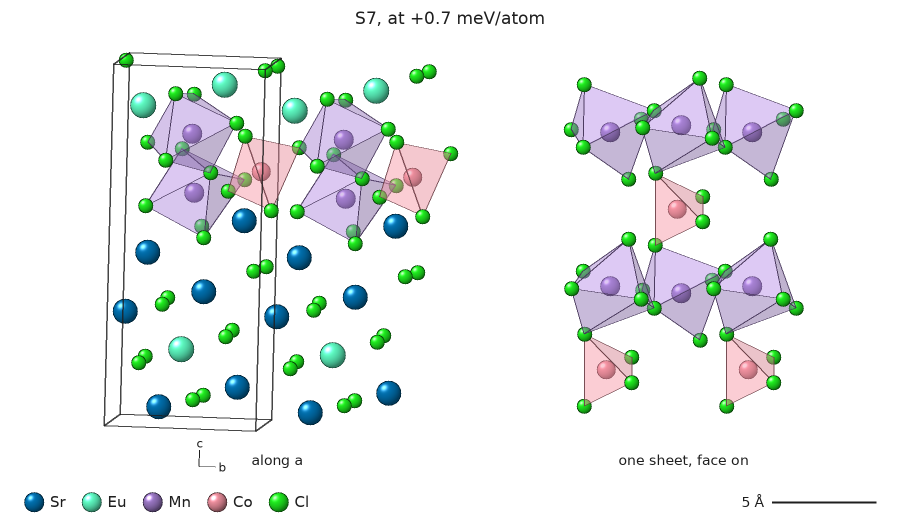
S7, at +0.7 meV/atom, seen along a (left) and as one sheet, face on (right), with its conventional cell outlined. Polyhedra are drawn round Mn and Co, and the bonds of Sr and Eu are left out.

S8, with 36 atoms in the cell that was calculated:
P1; a 6.855, b 8.476, c 18.137, α 88.6, β 79.1, γ 66.2
Sr 0.836 0.141 0.851
Sr 0.849 0.500 0.500
Sr 0.599 0.089 0.412
Sr 0.100 0.911 0.588
Sr 0.346 0.674 0.327
Sr 0.103 0.259 0.235
Eu 0.598 0.740 0.764
Eu 0.828 0.858 0.149
Eu 0.347 0.326 0.673
Mn 0.505 0.490 0.088
Mn 0.082 0.510 0.912
Co 0.324 0.999 0.000
Cl 0.707 0.044 0.721
Cl 0.726 0.201 0.543
Cl 0.397 0.216 0.940
Cl 0.418 0.481 0.812
Cl 0.724 0.390 0.370
Cl 0.714 0.520 0.187
Cl 0.484 0.609 0.630
Cl 0.470 0.799 0.458
Cl 0.554 0.784 0.059
Cl 0.824 0.797 0.879
Cl 0.473 0.955 0.279
Cl 0.503 0.202 0.120
Cl 0.182 0.586 0.204
Cl 0.164 0.617 0.025
Cl 0.976 0.789 0.455
Cl 0.956 0.983 0.283
Cl 0.240 0.906 0.898
Cl 0.225 0.015 0.717
Cl 0.045 0.091 0.101
Cl 0.807 0.382 0.975
Cl 0.220 0.211 0.545
Cl 0.230 0.373 0.367
Cl 0.970 0.413 0.795
Cl 0.970 0.627 0.633
Sr has 8 Cl at 2.91–3.32 Å; Eu has 8 Cl at 2.91–3.28 Å; Mn has 6 Cl at 2.50–2.67 Å; Co has 4 Cl at 2.28 Å.
Volume 26.26 Å³/atom. Energy +0.8 meV/atom.
By those neighbours, the Sr polyhedra share edges with one another and form sheets; the Eu polyhedra share edges with one another and form isolated groups and sheets; the Mn polyhedra share corners with one another and form chains; no two Co share an anion. All the bonds between cations and anions together form a three-dimensional network.

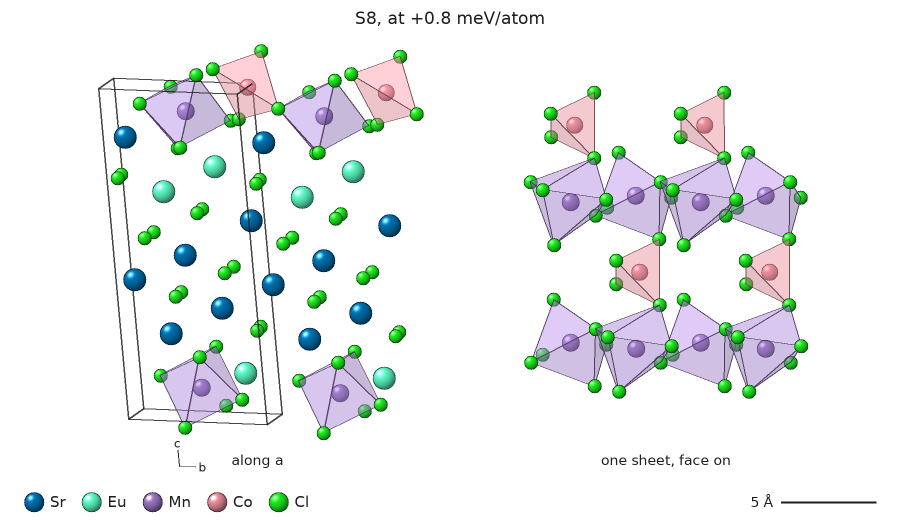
S8, at +0.8 meV/atom, seen along a (left) and as one sheet, face on (right), with its conventional cell outlined. Polyhedra are drawn round Mn and Co, and the bonds of Sr and Eu are left out.

S9, with 36 atoms in the cell that was calculated:
P1; a 6.854, b 8.477, c 18.141, α 88.6, β 79.1, γ 66.2
Sr 0.120 0.897 0.858
Sr 0.396 0.299 0.944
Sr 0.141 0.540 0.209
Sr 0.129 0.181 0.559
Sr 0.891 0.129 0.121
Sr 0.638 0.714 0.036
Eu 0.392 0.951 0.296
Eu 0.640 0.366 0.381
Eu 0.891 0.779 0.473
Mn 0.376 0.549 0.620
Mn 0.798 0.530 0.797
Co 0.617 0.040 0.708
Cl 0.766 0.995 0.988
Cl 0.761 0.840 0.167
Cl 0.849 0.823 0.767
Cl 0.006 0.560 0.896
Cl 0.776 0.649 0.339
Cl 0.712 0.521 0.521
Cl 0.015 0.430 0.079
Cl 0.019 0.240 0.251
Cl 0.690 0.256 0.649
Cl 0.795 0.242 0.829
Cl 0.000 0.084 0.429
Cl 0.118 0.836 0.587
Cl 0.264 0.453 0.504
Cl 0.101 0.421 0.683
Cl 0.512 0.251 0.254
Cl 0.518 0.055 0.425
Cl 0.338 0.131 0.810
Cl 0.249 0.023 0.992
Cl 0.533 0.946 0.607
Cl 0.458 0.657 0.733
Cl 0.267 0.829 0.165
Cl 0.262 0.667 0.342
Cl 0.475 0.625 0.912
Cl 0.521 0.413 0.076
Sr has 8 Cl at 2.91–3.31 Å; Eu has 8 Cl at 2.90–3.11 Å; Mn has 6 Cl at 2.50–2.67 Å; Co has 4 Cl at 2.27–2.28 Å.
Volume 26.26 Å³/atom. Energy +0.8 meV/atom.
By those neighbours, the Sr polyhedra share edges with one another and form isolated groups and sheets; the Eu polyhedra share edges with one another and form sheets; the Mn polyhedra share corners with one another and form chains; no two Co share an anion. All the bonds between cations and anions together form a three-dimensional network.

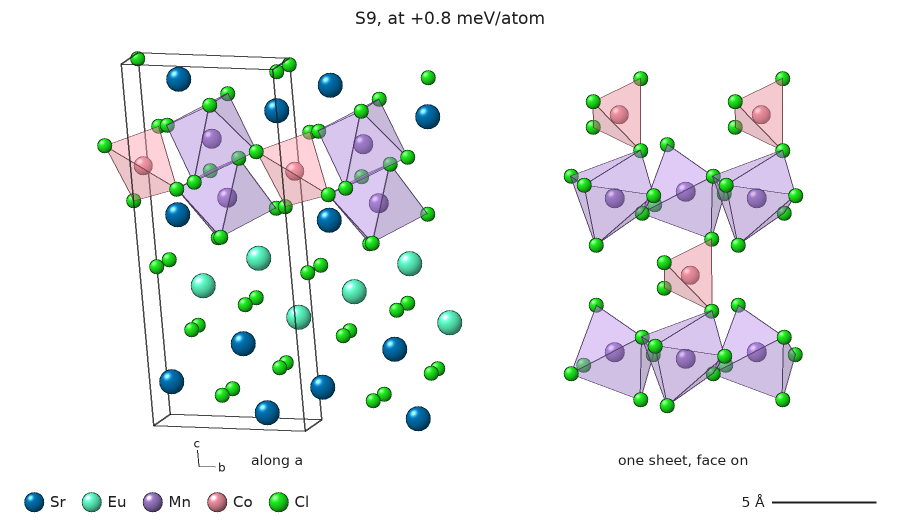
S9, at +0.8 meV/atom, seen along a (left) and as one sheet, face on (right), with its conventional cell outlined. Polyhedra are drawn round Mn and Co, and the bonds of Sr and Eu are left out.

S10, with 36 atoms in the cell that was calculated:
P1; a 6.855, b 8.477, c 18.140, α 82.7, β 79.1, γ 66.2
Sr 0.650 0.458 0.208
Sr 0.312 0.047 0.296
Sr 0.313 0.816 0.559
Sr 0.989 0.870 0.121
Sr 0.636 0.218 0.473
Sr 0.326 0.285 0.036
Eu 0.022 0.099 0.858
Eu 0.662 0.698 0.944
Eu 0.979 0.632 0.382
Mn 0.004 0.448 0.621
Mn 0.406 0.468 0.797
Co 0.674 0.958 0.709
Cl 0.249 0.002 0.987
Cl 0.072 0.159 0.166
Cl 0.385 0.174 0.768
Cl 0.098 0.439 0.896
Cl 0.886 0.349 0.339
Cl 0.767 0.478 0.521
Cl 0.906 0.568 0.078
Cl 0.731 0.757 0.251
Cl 0.660 0.741 0.650
Cl 0.376 0.756 0.830
Cl 0.570 0.914 0.429
Cl 0.295 0.160 0.588
Cl 0.231 0.544 0.504
Cl 0.216 0.576 0.684
Cl 0.234 0.747 0.253
Cl 0.058 0.942 0.425
Cl 0.852 0.866 0.810
Cl 0.761 0.973 0.991
Cl 0.861 0.050 0.607
Cl 0.810 0.340 0.734
Cl 0.568 0.169 0.164
Cl 0.396 0.332 0.341
Cl 0.614 0.372 0.913
Cl 0.403 0.586 0.075
Sr has 8 Cl at 2.91–3.30 Å; Eu has 8 Cl at 2.90–3.29 Å; Mn has 6 Cl at 2.50–2.68 Å; Co has 4 Cl at 2.27–2.28 Å.
Volume 26.27 Å³/atom. Energy +0.8 meV/atom.
By those neighbours, the Sr polyhedra share edges with one another and form sheets; the Eu polyhedra share edges with one another and form isolated groups and sheets; the Mn polyhedra share corners with one another and form chains; no two Co share an anion. All the bonds between cations and anions together form a three-dimensional network.

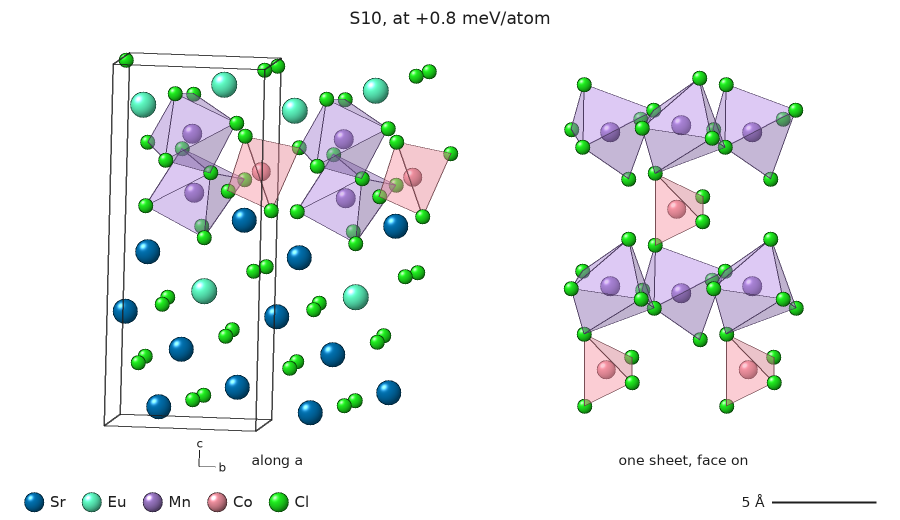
S10, at +0.8 meV/atom, seen along a (left) and as one sheet, face on (right), with its conventional cell outlined. Polyhedra are drawn round Mn and Co, and the bonds of Sr and Eu are left out.

S11, with 36 atoms in the cell that was calculated:
P1; a 6.855, b 8.479, c 18.140, α 82.7, β 79.1, γ 66.2
Sr 0.303 0.302 0.055
Sr 0.318 0.543 0.790
Sr 0.979 0.131 0.878
Sr 0.993 0.368 0.617
Sr 0.328 0.782 0.525
Sr 0.646 0.717 0.963
Eu 0.980 0.901 0.141
Eu 0.656 0.954 0.702
Eu 0.690 0.184 0.439
Mn 0.073 0.552 0.378
Mn 0.670 0.533 0.202
Co 0.342 0.042 0.290
Cl 0.237 0.998 0.011
Cl 0.398 0.842 0.832
Cl 0.327 0.826 0.231
Cl 0.431 0.563 0.103
Cl 0.574 0.653 0.660
Cl 0.765 0.521 0.477
Cl 0.553 0.433 0.920
Cl 0.739 0.243 0.748
Cl 0.052 0.258 0.349
Cl 0.961 0.245 0.169
Cl 0.915 0.086 0.569
Cl 0.043 0.840 0.411
Cl 0.281 0.455 0.494
Cl 0.477 0.424 0.315
Cl 0.236 0.253 0.745
Cl 0.428 0.058 0.573
Cl 0.529 0.134 0.189
Cl 0.726 0.026 0.007
Cl 0.520 0.951 0.391
Cl 0.884 0.660 0.265
Cl 0.901 0.832 0.835
Cl 0.070 0.670 0.657
Cl 0.897 0.629 0.086
Cl 0.064 0.416 0.923
Sr has 8 Cl at 2.91–3.12 Å; Eu has 8 Cl at 2.90–3.28 Å; Mn has 6 Cl at 2.51–2.67 Å; Co has 4 Cl at 2.27–2.28 Å.
Volume 26.27 Å³/atom. Energy +0.8 meV/atom.
By those neighbours, the Sr polyhedra share edges with one another and form sheets; the Eu polyhedra share edges with one another and form isolated groups; the Mn polyhedra share corners with one another and form chains; no two Co share an anion. All the bonds between cations and anions together form a three-dimensional network.

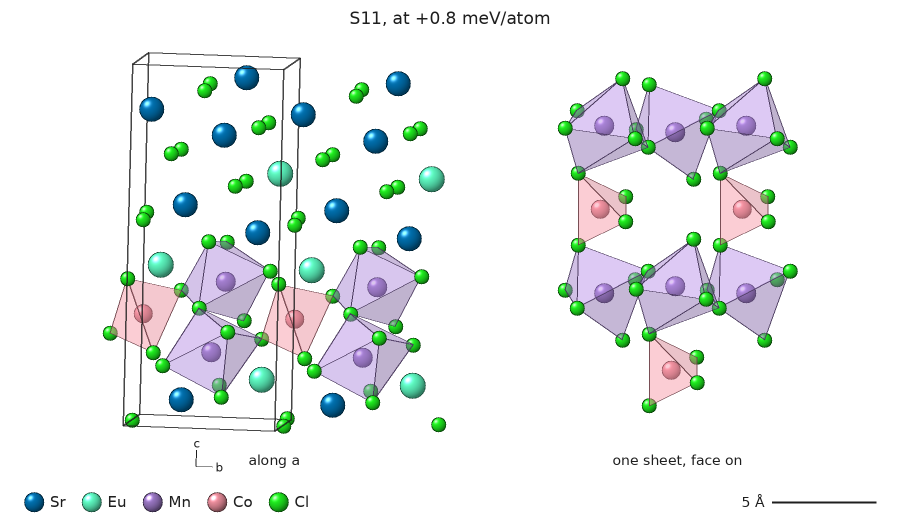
S11, at +0.8 meV/atom, seen along a (left) and as one sheet, face on (right), with its conventional cell outlined. Polyhedra are drawn round Mn and Co, and the bonds of Sr and Eu are left out.

S12, with 36 atoms in the cell that was calculated:
P1; a 6.855, b 8.481, c 18.140, α 82.7, β 79.1, γ 66.2
Sr 0.650 0.459 0.208
Sr 0.313 0.817 0.559
Sr 0.988 0.870 0.121
Sr 0.978 0.633 0.382
Sr 0.636 0.218 0.473
Sr 0.326 0.285 0.036
Eu 0.022 0.099 0.858
Eu 0.661 0.699 0.944
Eu 0.311 0.048 0.296
Mn 0.004 0.448 0.621
Mn 0.406 0.468 0.797
Co 0.674 0.959 0.709
Cl 0.248 0.003 0.987
Cl 0.072 0.159 0.166
Cl 0.385 0.174 0.768
Cl 0.098 0.439 0.896
Cl 0.886 0.349 0.338
Cl 0.765 0.478 0.521
Cl 0.905 0.569 0.078
Cl 0.729 0.759 0.251
Cl 0.660 0.742 0.650
Cl 0.376 0.756 0.830
Cl 0.569 0.915 0.429
Cl 0.295 0.161 0.589
Cl 0.230 0.545 0.505
Cl 0.216 0.576 0.684
Cl 0.234 0.748 0.253
Cl 0.058 0.943 0.425
Cl 0.852 0.866 0.810
Cl 0.760 0.974 0.991
Cl 0.861 0.051 0.608
Cl 0.810 0.340 0.734
Cl 0.568 0.169 0.164
Cl 0.396 0.332 0.341
Cl 0.614 0.372 0.913
Cl 0.402 0.586 0.076
Sr has 8 Cl at 2.91–3.29 Å; Eu has 8 Cl at 2.90–3.30 Å; Mn has 6 Cl at 2.50–2.67 Å; Co has 4 Cl at 2.27–2.28 Å.
Volume 26.27 Å³/atom. Energy +0.9 meV/atom.
By those neighbours, the Sr polyhedra share edges with one another and form sheets; the Eu polyhedra share edges with one another and form isolated groups and sheets; the Mn polyhedra share corners with one another and form chains; no two Co share an anion. All the bonds between cations and anions together form a three-dimensional network.

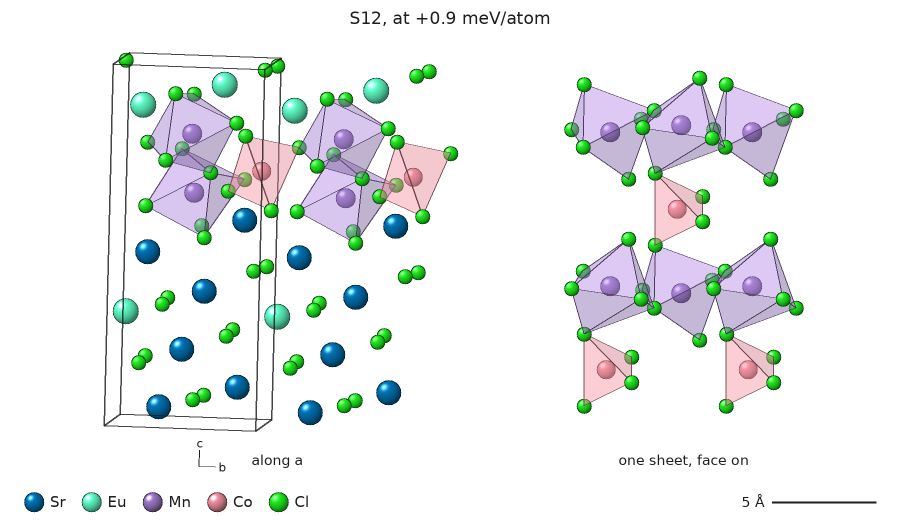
S12, at +0.9 meV/atom, seen along a (left) and as one sheet, face on (right), with its conventional cell outlined. Polyhedra are drawn round Mn and Co, and the bonds of Sr and Eu are left out.

S13, with 36 atoms in the cell that was calculated:
C2; a 15.510, b 6.855, c 19.021, α 90.0, β 110.8, γ 90.0
Sr 4c 0.012 0.686 0.265
Sr 4c 0.162 0.184 0.912
Sr 4c 0.326 0.682 0.827
Eu 4c 0.855 0.167 0.351
Eu 2a 0.000 0.684 0.000
Mn 4c 0.799 0.130 0.588
Co 2b 0.000 0.659 0.500
Cl 4c 0.838 0.926 0.221
Cl 4c 0.671 0.933 0.042
Cl 4c 0.862 0.812 0.441
Cl 4c 0.667 0.903 0.313
Cl 4c 0.990 0.439 0.870
Cl 4c 0.041 0.999 0.380
Cl 4c 0.309 0.413 0.704
Cl 4c 0.204 0.321 0.525
Cl 4c 0.333 0.433 0.955
Cl 4c 0.150 0.425 0.783
Cl 4c 0.995 0.477 0.399
Cl 4c 0.997 0.934 0.867
Sr has 8 Cl at 2.91–3.12 Å; Eu has 8 Cl at 2.91–3.28 Å; Mn has 6 Cl at 2.51–2.67 Å; Co has 4 Cl at 2.28 Å.
Volume 26.27 Å³/atom. Energy +1.0 meV/atom.
By those neighbours, the Sr polyhedra share edges with one another and form sheets; no two Eu share an anion; the Mn polyhedra share corners with one another and form chains; no two Co share an anion. All the bonds between cations and anions together form a three-dimensional network.

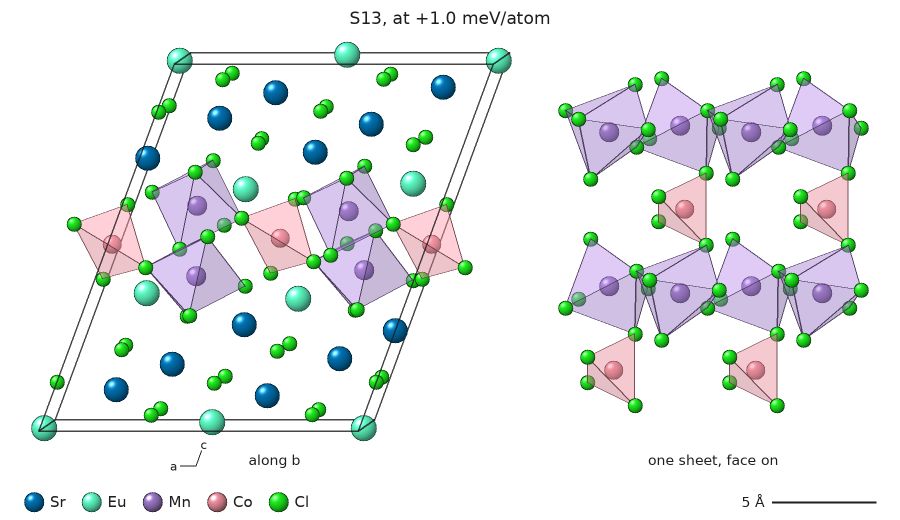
S13, at +1.0 meV/atom, seen along b (left) and as one sheet, face on (right), with its conventional cell outlined. Polyhedra are drawn round Mn and Co, and the bonds of Sr and Eu are left out.

S14, with 36 atoms in the cell that was calculated:
P1; a 6.855, b 8.478, c 18.142, α 88.6, β 79.1, γ 66.2
Sr 0.880 0.090 0.142
Sr 0.893 0.448 0.791
Sr 0.643 0.037 0.704
Sr 0.144 0.860 0.879
Sr 0.147 0.208 0.527
Sr 0.391 0.275 0.964
Eu 0.643 0.688 0.056
Eu 0.872 0.807 0.441
Eu 0.390 0.623 0.618
Mn 0.550 0.439 0.379
Mn 0.128 0.458 0.203
Co 0.369 0.948 0.291
Cl 0.752 0.993 0.012
Cl 0.771 0.149 0.834
Cl 0.442 0.165 0.233
Cl 0.465 0.430 0.104
Cl 0.767 0.339 0.661
Cl 0.758 0.469 0.479
Cl 0.528 0.558 0.922
Cl 0.513 0.748 0.749
Cl 0.600 0.733 0.350
Cl 0.869 0.746 0.171
Cl 0.517 0.904 0.570
Cl 0.548 0.151 0.412
Cl 0.226 0.535 0.495
Cl 0.209 0.567 0.316
Cl 0.020 0.737 0.746
Cl 0.001 0.932 0.575
Cl 0.285 0.856 0.190
Cl 0.269 0.964 0.008
Cl 0.090 0.040 0.393
Cl 0.853 0.331 0.267
Cl 0.264 0.159 0.836
Cl 0.274 0.322 0.658
Cl 0.016 0.362 0.087
Cl 0.013 0.576 0.924
Sr has 8 Cl at 2.91–3.30 Å; Eu has 8 Cl at 2.90–3.28 Å; Mn has 6 Cl at 2.50–2.67 Å; Co has 4 Cl at 2.27–2.28 Å.
Volume 26.27 Å³/atom. Energy +1.0 meV/atom.
By those neighbours, the Sr polyhedra share edges with one another and form sheets; the Eu polyhedra share edges with one another and form isolated groups and chains; the Mn polyhedra share corners with one another and form chains; no two Co share an anion. All the bonds between cations and anions together form a three-dimensional network.

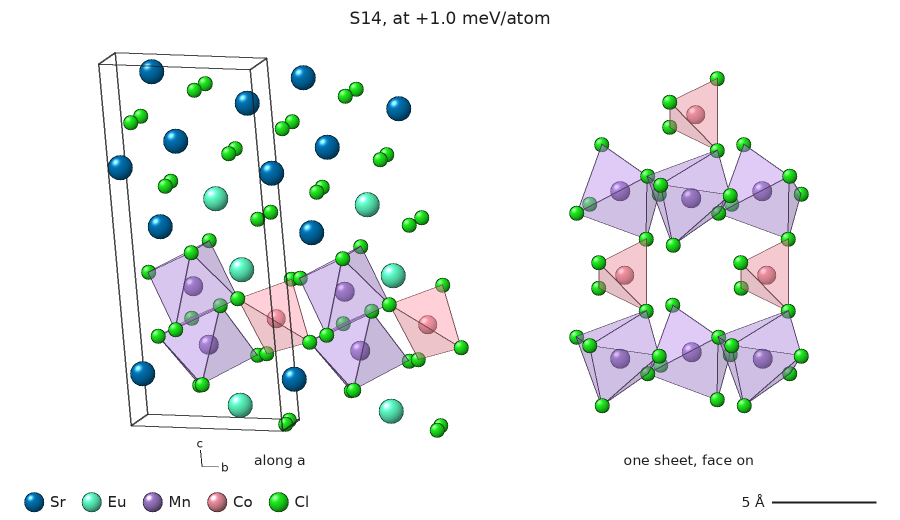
S14, at +1.0 meV/atom, seen along a (left) and as one sheet, face on (right), with its conventional cell outlined. Polyhedra are drawn round Mn and Co, and the bonds of Sr and Eu are left out.

S15, with 36 atoms in the cell that was calculated:
P1; a 6.817, b 8.416, c 18.464, α 88.7, β 80.6, γ 67.0
Sr 0.377 0.600 0.634
Sr 0.096 0.551 0.203
Sr 0.362 0.970 0.293
Sr 0.116 0.201 0.550
Sr 0.613 0.380 0.378
Sr 0.882 0.786 0.460
Eu 0.163 0.877 0.875
Eu 0.435 0.286 0.936
Eu 0.847 0.149 0.118
Mn 0.887 0.485 0.799
Mn 0.590 0.760 0.055
Co 0.670 0.008 0.702
Cl 0.757 0.948 0.986
Cl 0.722 0.871 0.169
Cl 0.970 0.818 0.747
Cl 0.074 0.549 0.886
Cl 0.744 0.662 0.332
Cl 0.738 0.512 0.511
Cl 0.862 0.491 0.085
Cl 0.992 0.245 0.242
Cl 0.708 0.253 0.657
Cl 0.846 0.227 0.846
Cl 0.984 0.102 0.417
Cl 0.076 0.878 0.569
Cl 0.260 0.474 0.501
Cl 0.129 0.387 0.684
Cl 0.473 0.271 0.258
Cl 0.494 0.062 0.427
Cl 0.419 0.082 0.809
Cl 0.190 0.084 0.993
Cl 0.527 0.920 0.614
Cl 0.535 0.644 0.767
Cl 0.260 0.826 0.148
Cl 0.230 0.685 0.331
Cl 0.489 0.635 0.954
Cl 0.424 0.343 0.085
Sr has 8 Cl at 2.84–3.31 Å; Eu has 7 or 8 Cl at 2.80–3.26 Å; Mn has 4 or 5 Cl at 2.40–2.73 Å; Co has 4 Cl at 2.29–2.32 Å.
Volume 26.69 Å³/atom. Energy +1.0 meV/atom.
By those neighbours, the Sr polyhedra share edges with one another and form sheets; the Eu polyhedra share corners and edges with one another and form sheets; no two Mn share an anion; no two Co share an anion. All the bonds between cations and anions together form a three-dimensional network.

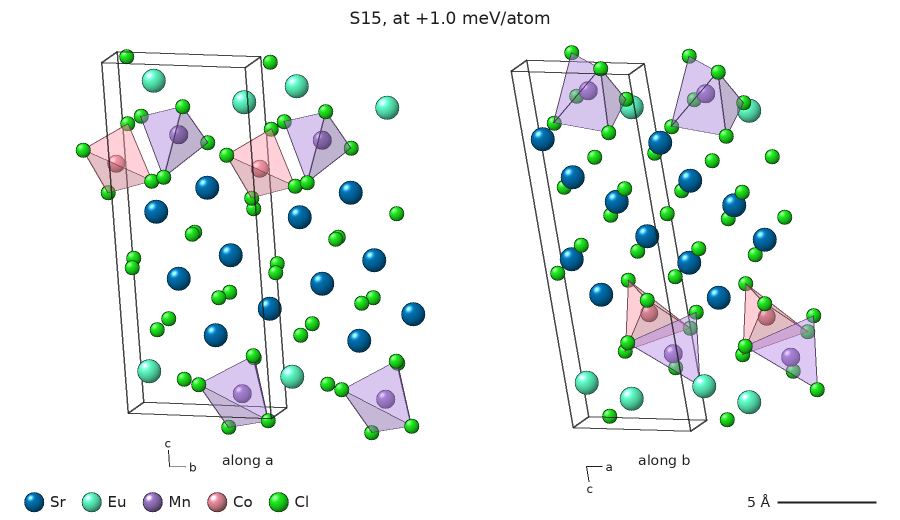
S15, at +1.0 meV/atom, seen along a (left) and along b (right), with its conventional cell outlined. Polyhedra are drawn round Mn and Co, and the bonds of Sr and Eu are left out.

S16, with 36 atoms in the cell that was calculated:
P1; a 6.854, b 8.479, c 18.141, α 82.7, β 79.1, γ 66.2
Sr 0.663 0.697 0.943
Sr 0.315 0.045 0.296
Sr 0.315 0.815 0.559
Sr 0.992 0.868 0.120
Sr 0.982 0.631 0.381
Sr 0.638 0.216 0.473
Eu 0.023 0.099 0.858
Eu 0.654 0.457 0.208
Eu 0.328 0.283 0.036
Mn 0.005 0.446 0.620
Mn 0.407 0.466 0.796
Co 0.676 0.957 0.708
Cl 0.250 0.002 0.987
Cl 0.075 0.158 0.166
Cl 0.386 0.172 0.768
Cl 0.100 0.436 0.896
Cl 0.889 0.347 0.338
Cl 0.768 0.477 0.521
Cl 0.909 0.566 0.078
Cl 0.733 0.756 0.250
Cl 0.661 0.740 0.650
Cl 0.376 0.754 0.830
Cl 0.572 0.912 0.429
Cl 0.297 0.159 0.588
Cl 0.233 0.542 0.504
Cl 0.217 0.574 0.684
Cl 0.238 0.746 0.252
Cl 0.061 0.941 0.425
Cl 0.853 0.866 0.810
Cl 0.762 0.973 0.991
Cl 0.863 0.049 0.607
Cl 0.811 0.338 0.733
Cl 0.571 0.168 0.163
Cl 0.400 0.330 0.340
Cl 0.614 0.370 0.912
Cl 0.406 0.583 0.075
Sr has 8 Cl at 2.91–3.29 Å; Eu has 8 Cl at 2.91–3.28 Å; Mn has 6 Cl at 2.50–2.68 Å; Co has 4 Cl at 2.27–2.28 Å.
Volume 26.27 Å³/atom. Energy +1.0 meV/atom.
By those neighbours, the Sr polyhedra share edges with one another and form sheets; the Eu polyhedra share edges with one another and form chains; the Mn polyhedra share corners with one another and form chains; no two Co share an anion. All the bonds between cations and anions together form a three-dimensional network.

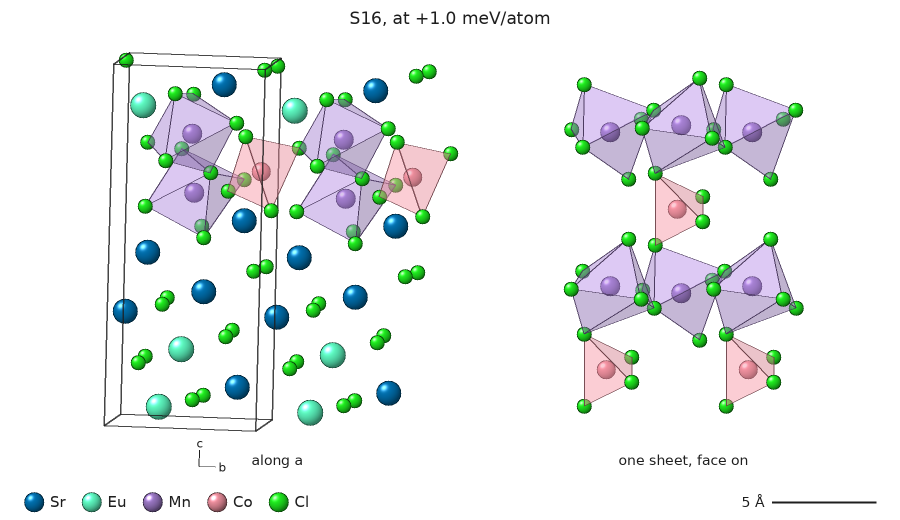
S16, at +1.0 meV/atom, seen along a (left) and as one sheet, face on (right), with its conventional cell outlined. Polyhedra are drawn round Mn and Co, and the bonds of Sr and Eu are left out.

S17, with 36 atoms in the cell that was calculated:
P1; a 6.854, b 8.480, c 18.138, α 88.6, β 79.1, γ 66.2
Sr 0.395 0.302 0.943
Sr 0.141 0.542 0.208
Sr 0.127 0.184 0.559
Sr 0.891 0.131 0.120
Sr 0.640 0.369 0.381
Sr 0.638 0.716 0.035
Eu 0.120 0.901 0.857
Eu 0.392 0.954 0.296
Eu 0.891 0.782 0.472
Mn 0.375 0.552 0.620
Mn 0.797 0.533 0.796
Co 0.616 0.042 0.707
Cl 0.765 0.998 0.987
Cl 0.761 0.842 0.166
Cl 0.847 0.827 0.767
Cl 0.006 0.563 0.895
Cl 0.776 0.653 0.338
Cl 0.711 0.524 0.520
Cl 0.015 0.433 0.078
Cl 0.020 0.243 0.250
Cl 0.689 0.259 0.648
Cl 0.795 0.245 0.828
Cl 0.001 0.086 0.428
Cl 0.116 0.840 0.587
Cl 0.263 0.456 0.503
Cl 0.099 0.425 0.683
Cl 0.512 0.253 0.253
Cl 0.517 0.057 0.424
Cl 0.337 0.134 0.809
Cl 0.248 0.026 0.991
Cl 0.532 0.949 0.606
Cl 0.456 0.661 0.732
Cl 0.268 0.832 0.163
Cl 0.262 0.670 0.341
Cl 0.474 0.629 0.911
Cl 0.522 0.415 0.075
Sr has 8 Cl at 2.91–3.31 Å; Eu has 8 Cl at 2.90–3.29 Å; Mn has 6 Cl at 2.50–2.67 Å; Co has 4 Cl at 2.28 Å.
Volume 26.27 Å³/atom. Energy +1.1 meV/atom.

S18, with 36 atoms in the cell that was calculated:
P1; a 6.855, b 8.478, c 18.134, α 88.6, β 79.1, γ 66.2
Sr 0.121 0.897 0.858
Sr 0.396 0.299 0.944
Sr 0.391 0.951 0.296
Sr 0.129 0.180 0.559
Sr 0.891 0.129 0.121
Sr 0.639 0.714 0.036
Eu 0.141 0.540 0.209
Eu 0.639 0.366 0.381
Eu 0.890 0.779 0.473
Mn 0.375 0.549 0.620
Mn 0.798 0.529 0.796
Co 0.618 0.039 0.708
Cl 0.766 0.995 0.988
Cl 0.762 0.839 0.167
Cl 0.848 0.822 0.767
Cl 0.007 0.559 0.896
Cl 0.776 0.649 0.339
Cl 0.709 0.521 0.520
Cl 0.016 0.430 0.079
Cl 0.018 0.241 0.251
Cl 0.690 0.255 0.648
Cl 0.795 0.241 0.828
Cl 0.999 0.084 0.429
Cl 0.117 0.836 0.587
Cl 0.262 0.453 0.503
Cl 0.101 0.421 0.683
Cl 0.511 0.252 0.253
Cl 0.517 0.055 0.425
Cl 0.339 0.131 0.809
Cl 0.250 0.023 0.992
Cl 0.533 0.946 0.607
Cl 0.458 0.656 0.733
Cl 0.268 0.829 0.164
Cl 0.262 0.667 0.341
Cl 0.476 0.625 0.912
Cl 0.521 0.413 0.076
Sr has 8 Cl at 2.91–3.33 Å; Eu has 8 Cl at 2.92–3.11 Å; Mn has 6 Cl at 2.50–2.67 Å; Co has 4 Cl at 2.27–2.28 Å.
Volume 26.26 Å³/atom. Energy +1.1 meV/atom.

S19, with 36 atoms in the cell that was calculated:
P1; a 6.855, b 8.477, c 18.142, α 82.7, β 79.1, γ 66.2
Sr 0.662 0.698 0.942
Sr 0.312 0.047 0.295
Sr 0.314 0.816 0.558
Sr 0.979 0.632 0.380
Sr 0.636 0.218 0.472
Sr 0.326 0.284 0.034
Eu 0.023 0.099 0.857
Eu 0.650 0.458 0.207
Eu 0.989 0.869 0.120
Mn 0.004 0.448 0.619
Mn 0.408 0.467 0.795
Co 0.676 0.958 0.707
Cl 0.248 0.002 0.987
Cl 0.071 0.159 0.165
Cl 0.387 0.173 0.767
Cl 0.099 0.437 0.895
Cl 0.885 0.349 0.337
Cl 0.766 0.478 0.520
Cl 0.906 0.568 0.078
Cl 0.730 0.758 0.249
Cl 0.661 0.741 0.649
Cl 0.377 0.755 0.828
Cl 0.570 0.914 0.428
Cl 0.296 0.160 0.588
Cl 0.231 0.544 0.503
Cl 0.217 0.575 0.683
Cl 0.235 0.747 0.251
Cl 0.058 0.942 0.424
Cl 0.854 0.866 0.809
Cl 0.761 0.973 0.991
Cl 0.862 0.050 0.606
Cl 0.811 0.339 0.733
Cl 0.569 0.169 0.162
Cl 0.397 0.332 0.339
Cl 0.615 0.371 0.912
Cl 0.403 0.585 0.075
Sr has 8 Cl at 2.91–3.29 Å; Eu has 8 Cl at 2.90–3.29 Å; Mn has 6 Cl at 2.50–2.67 Å; Co has 4 Cl at 2.27–2.28 Å.
Volume 26.26 Å³/atom. Energy +1.1 meV/atom.

S935, with 36 atoms in the cell that was calculated:
P1; a 4.490, b 8.845, c 22.768, α 81.2, β 89.9, γ 90.0
Sr 0.861 0.356 0.000
Sr 0.356 0.547 0.319
Sr 0.863 0.159 0.836
Sr 0.362 0.665 0.836
Sr 0.865 0.297 0.499
Sr 0.363 0.866 0.005
Eu 0.366 0.801 0.503
Eu 0.864 0.500 0.670
Eu 0.365 0.001 0.667
Mn 0.381 0.115 0.174
Mn 0.870 0.059 0.330
Co 0.687 0.658 0.169
Cl 0.864 0.172 0.703
Cl 0.866 0.597 0.542
Cl 0.862 0.460 0.870
Cl 0.863 0.752 0.744
Cl 0.378 0.460 0.205
Cl 0.863 0.031 0.041
Cl 0.865 0.984 0.573
Cl 0.366 0.516 0.443
Cl 0.868 0.846 0.411
Cl 0.363 0.289 0.084
Cl 0.355 0.861 0.146
Cl 0.862 0.849 0.910
Cl 0.878 0.158 0.210
Cl 0.365 0.703 0.634
Cl 0.363 0.992 0.798
Cl 0.371 0.990 0.299
Cl 0.862 0.324 0.349
Cl 0.365 0.305 0.592
Cl 0.857 0.715 0.260
Cl 0.362 0.176 0.926
Cl 0.862 0.634 0.077
Cl 0.360 0.567 0.966
Cl 0.363 0.413 0.758
Cl 0.365 0.124 0.455
Sr has 6 to 9 Cl at 2.78–3.40 Å (uncounted ones from 3.46); Eu has 7 to 9 Cl at 2.86–3.42 Å (uncounted ones from 3.43); Mn has 4 or 5 Cl at 2.38–2.74 Å; Co has 4 Cl at 2.26–2.35 Å.
Volume 24.82 Å³/atom. Energy +10.9 meV/atom.
By those neighbours, the Sr polyhedra share corners, edges and faces with one another and form chains and sheets; the Eu polyhedra share corners, edges and faces with one another and form sheets; the Mn polyhedra share corners with one another and form chains; no two Co share an anion. All the bonds between cations and anions together form a three-dimensional network.

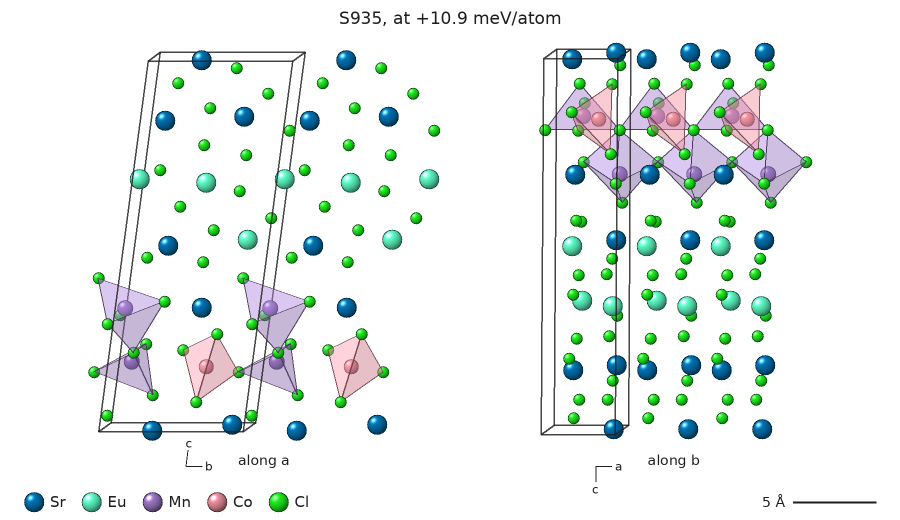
S935, at +10.9 meV/atom, seen along a (left) and along b (right), with its conventional cell outlined. Polyhedra are drawn round Mn and Co, and the bonds of Sr and Eu are left out.

S961, with 36 atoms in the cell that was calculated:
P1; a 8.726, b 8.745, c 12.118, α 100.3, β 101.3, γ 93.5
Sr 0.669 0.662 0.320
Sr 0.942 0.935 0.088
Sr 0.464 0.131 0.160
Sr 0.751 0.404 0.912
Sr 0.869 0.201 0.465
Sr 0.544 0.880 0.800
Eu 0.271 0.911 0.429
Eu 0.985 0.679 0.680
Eu 0.433 0.448 0.561
Mn 0.222 0.230 0.775
Mn 0.067 0.408 0.254
Co 0.340 0.652 0.992
Cl 0.445 0.174 0.917
Cl 0.137 0.391 0.635
Cl 0.022 0.024 0.654
Cl 0.230 0.829 0.881
Cl 0.938 0.898 0.336
Cl 0.593 0.854 0.054
Cl 0.949 0.533 0.426
Cl 0.814 0.208 0.204
Cl 0.125 0.445 0.910
Cl 0.663 0.736 0.578
Cl 0.759 0.381 0.663
Cl 0.824 0.093 0.892
Cl 0.584 0.355 0.374
Cl 0.154 0.221 0.107
Cl 0.571 0.977 0.370
Cl 0.491 0.498 0.104
Cl 0.836 0.715 0.874
Cl 0.421 0.134 0.641
Cl 0.286 0.743 0.611
Cl 0.468 0.540 0.821
Cl 0.310 0.589 0.342
Cl 0.906 0.572 0.139
Cl 0.193 0.220 0.386
Cl 0.253 0.836 0.156
Sr has 7 to 9 Cl at 2.81–3.40 Å; Eu has 7 to 9 Cl at 2.85–3.22 Å; Mn has 5 or 6 Cl at 2.44–2.68 Å; Co has 6 Cl at 2.36–2.64 Å.
Volume 24.66 Å³/atom. Energy +11.7 meV/atom.
By those neighbours, the Sr polyhedra share corners, edges and faces with one another and form a three-dimensional network; the Eu polyhedra share corners and edges with one another and form sheets; no two Mn share an anion; no two Co share an anion. All the bonds between cations and anions together form a three-dimensional network.

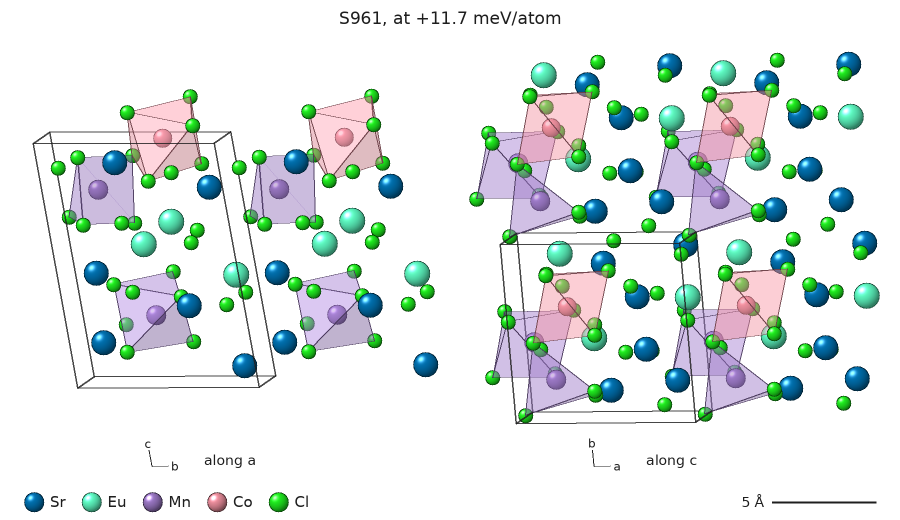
S961, at +11.7 meV/atom, seen along a (left) and along c (right), with its conventional cell outlined. Polyhedra are drawn round Mn and Co, and the bonds of Sr and Eu are left out.

S989, with 36 atoms in the cell that was calculated:
P1; a 9.066, b 9.889, c 11.280, α 95.3, β 90.2, γ 116.7
Sr 0.991 0.720 0.997
Sr 0.474 0.704 0.005
Sr 0.478 0.200 0.000
Sr 0.975 0.204 0.989
Sr 0.551 0.810 0.653
Sr 0.372 0.481 0.332
Eu 0.847 0.478 0.331
Eu 0.864 0.984 0.334
Eu 0.359 0.974 0.348
Mn 0.207 0.181 0.703
Mn 0.652 0.433 0.721
Co 0.118 0.478 0.622
Cl 0.735 0.192 0.176
Cl 0.620 0.505 0.145
Cl 0.128 0.513 0.124
Cl 0.798 0.405 0.902
Cl 0.510 0.786 0.256
Cl 0.701 0.699 0.463
Cl 0.827 0.898 0.078
Cl 0.018 0.779 0.265
Cl 0.330 0.379 0.906
Cl 0.235 0.664 0.798
Cl 0.702 0.680 0.815
Cl 0.653 0.044 0.500
Cl 0.110 0.001 0.860
Cl 0.326 0.908 0.079
Cl 0.471 0.170 0.716
Cl 0.631 0.997 0.878
Cl 0.126 0.024 0.512
Cl 0.035 0.325 0.421
Cl 0.523 0.296 0.402
Cl 0.201 0.186 0.181
Cl 0.884 0.522 0.598
Cl 0.982 0.250 0.719
Cl 0.260 0.694 0.492
Cl 0.374 0.449 0.614
Sr has 7 to 9 Cl at 2.82–3.35 Å; Eu has 7 to 9 Cl at 2.83–3.41 Å; Mn has 4 or 6 Cl at 2.37–2.74 Å; Co has 6 Cl at 2.37–2.54 Å.
Volume 24.95 Å³/atom. Energy +12.2 meV/atom.
By those neighbours, the Sr polyhedra share corners, edges and faces with one another and form a three-dimensional network; the Eu polyhedra share corners and edges with one another and form sheets; the Mn polyhedra share corners with one another and form isolated groups; no two Co share an anion. All the bonds between cations and anions together form a three-dimensional network.

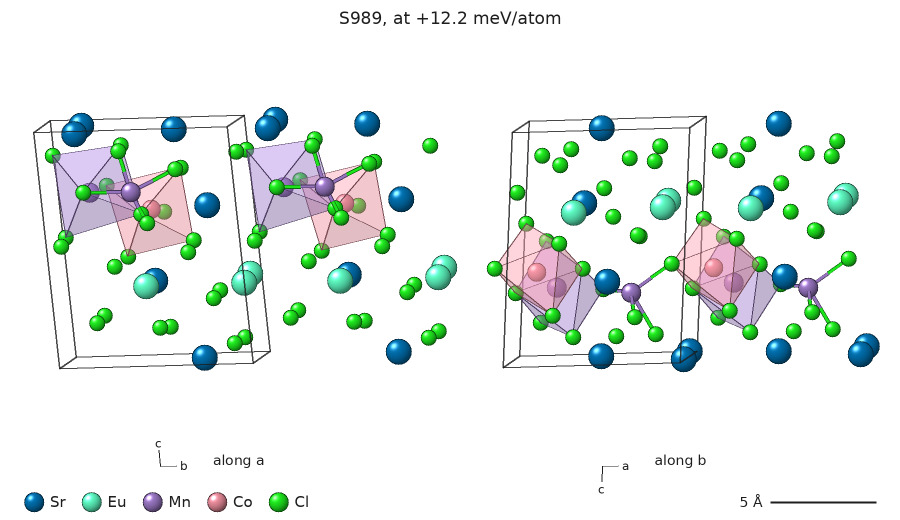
S989, at +12.2 meV/atom, seen along a (left) and along b (right), with its conventional cell outlined. Polyhedra are drawn round Mn and Co where four to nine neighbours enclose it, and the bonds of Sr and Eu are left out.

S995, with 36 atoms in the cell that was calculated:
P1; a 9.142, b 9.337, c 11.974, α 104.0, β 109.9, γ 93.9
Sr 0.995 0.791 0.861
Sr 0.285 0.515 0.138
Sr 0.846 0.642 0.177
Sr 0.424 0.023 0.253
Sr 0.912 0.267 0.768
Sr 0.455 0.166 0.862
Eu 0.417 0.617 0.818
Eu 0.145 0.897 0.514
Eu 0.015 0.338 0.459
Mn 0.501 0.378 0.520
Mn 0.850 0.073 0.111
Co 0.651 0.808 0.534
Cl 0.067 0.523 0.721
Cl 0.267 0.873 0.771
Cl 0.097 0.999 0.102
Cl 0.899 0.944 0.648
Cl 0.306 0.548 0.547
Cl 0.489 0.949 0.601
Cl 0.173 0.202 0.659
Cl 0.895 0.992 0.311
Cl 0.723 0.224 0.501
Cl 0.915 0.626 0.429
Cl 0.696 0.628 0.637
Cl 0.574 0.768 0.325
Cl 0.975 0.345 0.209
Cl 0.184 0.749 0.289
Cl 0.282 0.160 0.425
Cl 0.726 0.791 0.976
Cl 0.322 0.755 0.026
Cl 0.584 0.112 0.104
Cl 0.469 0.371 0.306
Cl 0.196 0.232 0.952
Cl 0.776 0.108 0.898
Cl 0.965 0.533 0.976
Cl 0.537 0.473 0.025
Cl 0.578 0.362 0.740
Sr has 7 or 8 Cl at 2.83–3.45 Å; Eu has 7 or 8 Cl at 2.87–3.24 Å; Mn has 6 Cl at 2.44–2.66 Å; Co has 4 Cl at 2.27–2.30 Å.
Volume 25.54 Å³/atom. Energy +12.3 meV/atom.
By those neighbours, the Sr polyhedra share corners, edges and faces with one another and form a three-dimensional network; the Eu polyhedra share corners, edges and faces with one another and form chains; no two Mn share an anion; no two Co share an anion. All the bonds between cations and anions together form a three-dimensional network.

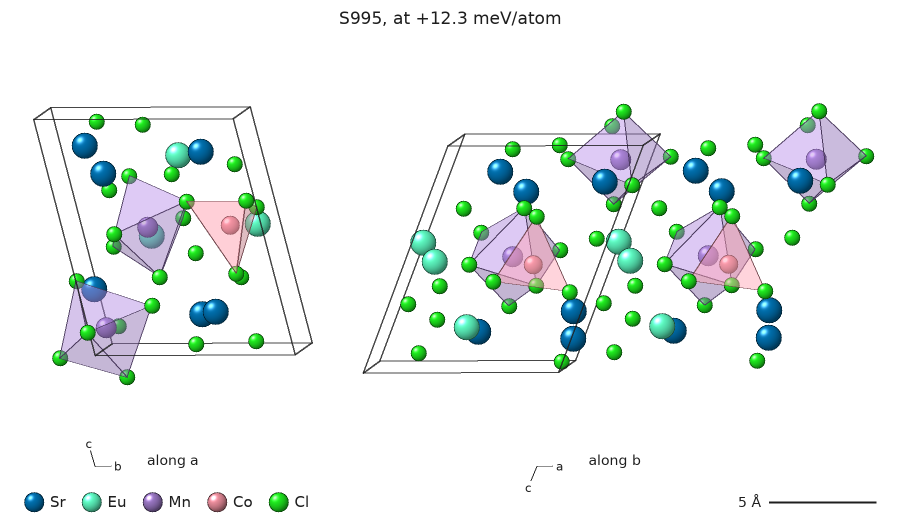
S995, at +12.3 meV/atom, seen along a (left) and along b (right), with its conventional cell outlined. Polyhedra are drawn round Mn and Co, and the bonds of Sr and Eu are left out.

